# Bound pairs of defects: Na2Li2TiSiF12, polymorph S40

The nominal charges in Na2Li2TiSiF12 are Na +1, Li +1, Ti +4, Si +4 and F -1.

Defects of opposite charge attract, and two antisites that undo each other can sit side by side. So the cheapest neutral exchanges or pairs of vacancies were put in one cell and relaxed, the first on its chosen site and the second on the nearest site of its kind. A vacancy near its own interstitial wasn't tried. Such a pair may heal, but where it doesn't it can be much cheaper than the two apart. Such a cell is neutral, but its dipole still meets its images. That is taken away as for two point charges, of the size that the two have when apart, in the static permittivity, and half of it joins the error bar, taken at their nominal charges if those are larger.

The supercell of 72 atoms, the settings of VASP's r²SCAN+rVV10, the formation energy and the crystal's chemical potentials are those of the native point defects. There the perfect cell's energy was −513.3309 eV, and HSE06's band edges gave E_v = −3.322 eV and a gap of 6.82 eV.

## The Si-on-Ti antisite with the Ti-on-Si antisite

The two sites are 4.64 Å apart in the perfect crystal. VASP printed this energy after each step of the relaxation, in eV, and then these last iterations.

```
   1 F= -.50763845E+03 E0= -.50763845E+03  d E =-.551075E-32
   1 F= -.51301040E+03 E0= -.51301040E+03  d E =-.513010E+03
   2 F= -.51305671E+03 E0= -.51305671E+03  d E =-.513057E+03
   3 F= -.51321110E+03 E0= -.51321110E+03  d E =-.513211E+03
   4 F= -.51322166E+03 E0= -.51322166E+03  d E =-.513222E+03
   5 F= -.51322798E+03 E0= -.51322798E+03  d E =-.513228E+03
   6 F= -.51322996E+03 E0= -.51322996E+03  d E =-.513230E+03
   7 F= -.51323218E+03 E0= -.51323218E+03  d E =-.513232E+03
   8 F= -.51323276E+03 E0= -.51323276E+03  d E =-.513233E+03
   9 F= -.51323316E+03 E0= -.51323316E+03  d E =-.513233E+03
   1 F= -.51323367E+03 E0= -.51323367E+03  d E =-.235425E-48
   1 F= -.51323166E+03 E0= -.51323166E+03  d E =-.492542E-50
   1 F= -.51323394E+03 E0= -.51323394E+03  d E =-.100322E-44

       N       E                     dE             d eps       ncg     rms          rms(c)
...
DAV:   4    -0.513236200033E+03    0.16422E-01   -0.84326E-02   512   0.134E+00    0.237E-01
DAV:   5    -0.513236565259E+03   -0.36523E-03   -0.21135E-02   496   0.475E-01    0.226E-01
DAV:   6    -0.513235055990E+03    0.15093E-02   -0.58289E-03   512   0.250E-01    0.867E-02
DAV:   7    -0.513234562636E+03    0.49335E-03   -0.70820E-04   432   0.177E-01    0.513E-02
DAV:   8    -0.513233931752E+03    0.63088E-03   -0.12773E-03   472   0.373E-01    0.273E-02
DAV:   9    -0.513233944800E+03   -0.13048E-04   -0.14391E-03   456   0.163E-01
   1 F= -.51323394E+03 E0= -.51323394E+03  d E =-.100322E-44

  free  energy   TOTEN  =      -513.23394480 eV
  energy  without entropy=     -513.23394480  energy(sigma->0) =     -513.23394480
```

With the other k-point the same atoms gave this.

```
   1 F= -.51329791E+03 E0= -.51329791E+03  d E =-.269559E-43
```

Among the native defects, the two relaxed states gave these values.

| State | E_defect − E_perfect (eV) | Far atoms' constant (V) | E_corr (eV) | E_f against the pure elements, at E_F = 0 (eV) |
|---|---|---|---|---|
| Si-on-Ti antisite at 0 | 5.081 | 0.000 | 0.000 | 1.09 |
| Ti-on-Si antisite at 0 | −4.964 | 0.000 | 0.000 | −0.97 |

The pair's cell lies −513.2339 − (−513.3309) = 0.097 eV from the perfect one, and its largest force ended at 0.021 eV/Å. The relaxation and the second sampling of k took 10 min of wall time on 16 CPU cores. Far apart the two are cheapest at charges 0 and 0, where they cost (5.081) + (0.000) + (−4.964) + (0.000) = 0.117 eV, counting each one's difference and its correction. Their binding energy is 0.117 − (0.097) = 0.02 ± 0.01 eV, where a positive value means that they attract. The error bar covers the k-points, the corrections and the three relaxations, and leaves out strain between images and the functional. An exchange adds and removes nothing, so the pair costs 0.10 eV under any conditions.

## The Li-on-Na antisite with the Na-on-Li antisite

The two sites are 3.22 Å apart in the perfect crystal. VASP printed this energy after each step of the relaxation, in eV, and then these last iterations.

```
   1 F= -.51163403E+03 E0= -.51163403E+03  d E =-.199210E-39
   1 F= -.51229053E+03 E0= -.51229053E+03  d E =-.512291E+03
   2 F= -.51240060E+03 E0= -.51240060E+03  d E =-.512401E+03
   3 F= -.51244106E+03 E0= -.51244106E+03  d E =-.512441E+03
   4 F= -.51245899E+03 E0= -.51245899E+03  d E =-.512459E+03
   5 F= -.51247052E+03 E0= -.51247052E+03  d E =-.512471E+03
   6 F= -.51247692E+03 E0= -.51247692E+03  d E =-.512477E+03
   7 F= -.51248036E+03 E0= -.51248036E+03  d E =-.512480E+03
   8 F= -.51248211E+03 E0= -.51248211E+03  d E =-.512482E+03
   9 F= -.51248252E+03 E0= -.51248252E+03  d E =-.512483E+03
   1 F= -.51248323E+03 E0= -.51248323E+03  d E =-.776354E-16

       N       E                     dE             d eps       ncg     rms          rms(c)
...
DAV:   2    -0.512499731605E+03    0.20245E-01   -0.12780E-01   480   0.118E+00    0.629E-01
DAV:   3    -0.512485032382E+03    0.14699E-01   -0.18717E-02   496   0.784E-01    0.241E-01
DAV:   4    -0.512483659501E+03    0.13729E-02   -0.20188E-02   496   0.540E-01    0.140E-01
DAV:   5    -0.512483538682E+03    0.12082E-03   -0.30690E-03   488   0.197E-01    0.102E-01
DAV:   6    -0.512483308928E+03    0.22975E-03   -0.20483E-03   488   0.153E-01    0.510E-02
DAV:   7    -0.512483234108E+03    0.74820E-04   -0.22284E-04   240   0.840E-02
   1 F= -.51248323E+03 E0= -.51248323E+03  d E =-.776354E-16

  free  energy   TOTEN  =      -512.48323411 eV
  energy  without entropy=     -512.48323411  energy(sigma->0) =     -512.48323411
```

With the other k-point the same atoms gave this.

```
   1 F= -.51254770E+03 E0= -.51254770E+03  d E =-.615421E-16
```

Among the native defects, the two relaxed states gave these values.

| State | E_defect − E_perfect (eV) | Far atoms' constant (V) | E_corr (eV) | E_f against the pure elements, at E_F = 0 (eV) |
|---|---|---|---|---|
| Li-on-Na antisite at 0 | 1.246 | 0.000 | 0.000 | 0.29 |
| Na-on-Li antisite at 0 | −0.509 | 0.000 | 0.000 | 0.45 |

The pair's cell lies −512.4832 − (−513.3309) = 0.848 eV from the perfect one, and its largest force ended at 0.038 eV/Å. The relaxation and the second sampling of k took 8 min of wall time on 16 CPU cores. Far apart the two are cheapest at charges 0 and 0, where they cost (1.246) + (0.000) + (−0.509) + (0.000) = 0.737 eV, counting each one's difference and its correction. Their binding energy is 0.737 − (0.848) = −0.11 ± 0.01 eV, where a positive value means that they attract. The error bar covers the k-points, the corrections and the three relaxations, and leaves out strain between images and the functional. An exchange adds and removes nothing, so the pair costs 0.85 eV under any conditions.

## The F vacancy with the Na vacancy

The two sites are 2.29 Å apart in the perfect crystal. VASP printed this energy after each step of the relaxation, in eV, and then these last iterations.

```
   1 F= -.49790046E+03 E0= -.49790046E+03  d E =-.319613E-31
   1 F= -.49900436E+03 E0= -.49900436E+03  d E =-.499004E+03
   2 F= -.49916366E+03 E0= -.49916366E+03  d E =-.499164E+03
   3 F= -.49923705E+03 E0= -.49923705E+03  d E =-.499237E+03
   4 F= -.49928901E+03 E0= -.49928901E+03  d E =-.499289E+03
   5 F= -.49930726E+03 E0= -.49930726E+03  d E =-.499307E+03
   6 F= -.49931825E+03 E0= -.49931825E+03  d E =-.499318E+03
   7 F= -.49932498E+03 E0= -.49932498E+03  d E =-.499325E+03
   8 F= -.49932682E+03 E0= -.49932682E+03  d E =-.499327E+03
   9 F= -.49932754E+03 E0= -.49932754E+03  d E =-.499328E+03
  10 F= -.49932800E+03 E0= -.49932800E+03  d E =-.499328E+03
   1 F= -.49932819E+03 E0= -.49932819E+03  d E =-.212151E-15

       N       E                     dE             d eps       ncg     rms          rms(c)
...
DAV:   2    -0.499357147030E+03    0.50853E-01   -0.20871E-01   480   0.161E+00    0.834E-01
DAV:   3    -0.499330327755E+03    0.26819E-01   -0.41290E-02   504   0.105E+00    0.309E-01
DAV:   4    -0.499328776557E+03    0.15512E-02   -0.27166E-02   484   0.527E-01    0.185E-01
DAV:   5    -0.499328515739E+03    0.26082E-03   -0.33569E-03   552   0.203E-01    0.107E-01
DAV:   6    -0.499328272065E+03    0.24367E-03   -0.12999E-03   448   0.115E-01    0.461E-02
DAV:   7    -0.499328189617E+03    0.82449E-04   -0.76681E-05   244   0.624E-02
   1 F= -.49932819E+03 E0= -.49932819E+03  d E =-.212151E-15

  free  energy   TOTEN  =      -499.32818962 eV
  energy  without entropy=     -499.32818962  energy(sigma->0) =     -499.32818962
```

With the other k-point the same atoms gave this.

```
   1 F= -.49938983E+03 E0= -.49938983E+03  d E =-.130157E-17
```

Among the native defects, the two relaxed states gave these values.

| State | E_defect − E_perfect (eV) | Far atoms' constant (V) | E_corr (eV) | E_f against the pure elements, at E_F = 0 (eV) |
|---|---|---|---|---|
| F vacancy at +1 | 5.410 | 0.068 | 0.277 | −0.49 |
| Na vacancy at −1 | 8.781 | 0.093 | 0.438 | 9.26 |

The pair's cell lies −499.3282 − (−513.3309) = 14.003 eV from the perfect one, and its largest force ended at 0.032 eV/Å. The relaxation and the second sampling of k took 7 min of wall time on 16 CPU cores. Far apart the two are cheapest at charges +1 and −1, where they cost (5.410) + (0.277) + (8.781) + (0.438) = 14.906 eV, counting each one's difference and its correction. Two such point charges attract by 0.988 eV among their images and by 0.949 eV alone, so +0.039 eV is added to the pair's cell. Their binding energy is 14.906 − (14.042) = 0.86 ± 0.15 eV, where a positive value means that they attract. The error bar covers the k-points, the corrections and the three relaxations, and leaves out strain between images and the functional. With the removed atoms returned to their reservoirs, the pair costs 1.50 eV when F-rich and 1.70 eV when F-poor.

At the undoped crystal's Fermi level at 600 K a lone defect can take another charge. In their lowest charges there, the two cost 2.36 eV when F-rich and 2.37 eV when F-poor, so against those the neutral pair is bound by 0.86 and 0.67 eV. A charged pair wasn't tried, and could bind more.

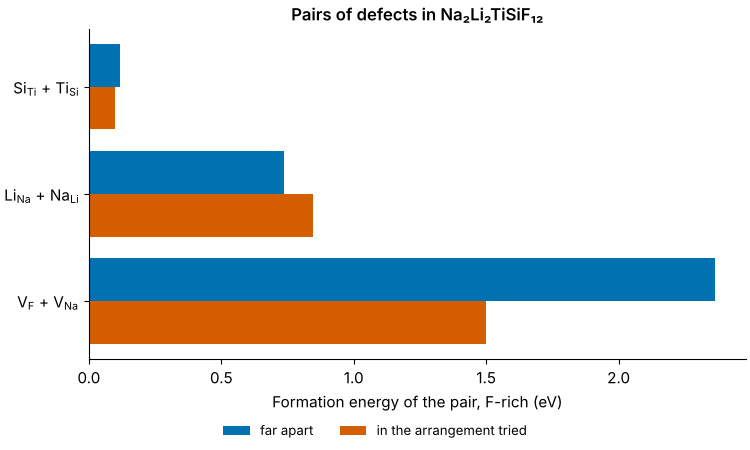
Each neutral pair's formation energy with its two defects far apart, and with the second on the nearest site of its kind to the first one's chosen site, which needn't be the closest pair in the crystal. The difference is their binding energy. A subscript is the site. The condition matters only to a pair of vacancies.

One arrangement of each pair was tried: the first defect on its chosen site, and the second on the nearest to that, which needn't be its own best. Another may bind more strongly.
